# The orderings of SrCoCu3O4 on framework F1

The nominal charges in SrCoCu3O4 are Sr +2, Co +3, Cu +1 and O -2. This lists ways in which its elements can be arranged on one framework, each relaxed, atoms and cell together. These energies come from a learned interatomic potential, not from DFT, and are for static structures at zero pressure.

Framework F1 was taken from state S1. In its cell of 36 atoms, Co and Cu share sites, which gives 1820 arrangements. With the shared sites taken as alike it has space group C2/c, and 8 symmetry operations map the cell on itself. Symmetry leaves 246 distinct ones, and all were relaxed.

The mean cell, in Å and degrees: a 7.889, b 8.189, c 9.485, α 64.5, β 66.3, γ 90.1
Its other atoms, in fractional coordinates:
Sr 0.626 0.109 0.750
Sr 0.875 0.389 0.249
Sr 0.124 0.613 0.750
Sr 0.376 0.888 0.251
O 0.963 0.114 0.649
O 0.213 0.485 0.148
O 0.765 0.055 0.482
O 0.516 0.207 0.987
O 0.536 0.386 0.351
O 0.287 0.014 0.854
O 0.984 0.292 0.014
O 0.734 0.442 0.515
O 0.462 0.615 0.647
O 0.715 0.987 0.149
O 0.267 0.556 0.483
O 0.015 0.710 0.985
O 0.037 0.883 0.353
O 0.787 0.511 0.850
O 0.485 0.788 0.020
O 0.238 0.945 0.515
The shared sites:
1 0.623 0.518 0.750
2 0.878 0.984 0.250
3 0.603 0.846 0.556
4 0.854 0.845 0.059
5 0.001 0.000 0.500
6 0.750 0.250 0.999
7 0.644 0.653 0.940
8 0.892 0.654 0.441
9 0.126 0.020 0.751
10 0.374 0.487 0.249
11 0.103 0.345 0.560
12 0.357 0.345 0.058
13 0.498 0.499 0.500
14 0.250 0.750 0.001
15 0.146 0.156 0.942
16 0.394 0.156 0.441

Each line gives the elements on the shared sites in that order, the space group before relaxing if it isn't P1, the number of arrangements that symmetry makes the same as this one, the relaxed volume in Å³/atom, and the energy in meV per atom above the lowest state of SrCoCu3O4 that the search found. These are the 100 lowest of the 246, in no order.

Cu Cu Cu Cu Co Cu Co Cu Co Co Cu Cu Cu Cu Cu Cu, ×8, 13.62, +48.3
Cu Cu Cu Cu Cu Cu Cu Cu Co Co Co Cu Co Cu Cu Cu, ×8, 13.63, +55.0
Co Cu Cu Cu Cu Co Cu Cu Co Cu Cu Cu Co Cu Cu Cu, C2, ×4, 13.60, +32.0
Co Cu Co Cu Cu Cu Co Cu Co Cu Cu Cu Cu Cu Cu Cu, C2, ×4, 13.74, +63.6
Cu Co Cu Cu Cu Co Cu Cu Cu Cu Cu Cu Cu Co Cu Co, ×8, 13.75, +53.5
Co Cu Cu Cu Cu Co Cu Co Cu Cu Cu Cu Cu Cu Cu Co, ×8, 13.71, +68.0
Co Cu Cu Cu Cu Cu Cu Cu Co Co Co Cu Cu Cu Cu Cu, ×8, 13.62, +40.9
Co Cu Cu Cu Cu Cu Cu Co Cu Cu Cu Cu Co Co Cu Cu, ×8, 13.70, +60.3
Cu Co Cu Cu Co Cu Co Cu Co Cu Cu Cu Cu Cu Cu Cu, ×8, 13.64, +43.2
Cu Co Cu Cu Co Cu Cu Cu Cu Co Cu Cu Co Cu Cu Cu, ×4, 13.60, +32.5
Cu Co Cu Cu Cu Cu Co Cu Co Co Cu Cu Cu Cu Cu Cu, ×8, 13.64, +33.0
Co Cu Co Cu Cu Co Cu Cu Co Cu Cu Cu Cu Cu Cu Cu, ×8, 13.63, +48.0
Cu Cu Co Co Cu Co Cu Cu Cu Cu Cu Cu Co Cu Cu Cu, ×8, 13.87, +63.1
Cu Cu Cu Cu Co Cu Cu Cu Co Co Co Cu Cu Cu Cu Cu, ×8, 13.54, +42.1
Cu Co Cu Cu Cu Cu Co Cu Cu Co Co Cu Cu Cu Cu Cu, C2, ×4, 13.65, +68.1
Cu Cu Cu Cu Co Co Cu Cu Cu Co Co Cu Cu Cu Cu Cu, ×8, 13.76, +48.9
Cu Cu Cu Cu Co Co Cu Cu Co Co Cu Cu Cu Cu Cu Cu, ×8, 13.71, +26.1
Co Cu Cu Cu Co Cu Cu Cu Co Cu Co Cu Cu Cu Cu Cu, ×8, 13.63, +48.2
Cu Cu Cu Co Co Cu Cu Cu Co Co Cu Cu Cu Cu Cu Cu, ×8, 13.60, +49.6
Co Co Cu Cu Co Cu Cu Cu Cu Co Cu Cu Cu Cu Cu Cu, ×8, 13.64, +16.2
Cu Cu Cu Co Co Cu Cu Cu Cu Co Co Cu Cu Cu Cu Cu, ×8, 13.67, +64.2
Cu Cu Cu Cu Co Cu Cu Cu Co Cu Co Cu Co Cu Cu Cu, ×8, 13.68, +60.5
Co Cu Co Co Cu Cu Cu Cu Co Cu Cu Cu Cu Cu Cu Cu, ×8, 13.65, +57.1
Cu Cu Cu Cu Co Co Cu Cu Co Cu Co Cu Cu Cu Cu Cu, ×8, 13.79, +50.3
Co Co Cu Cu Cu Cu Cu Cu Cu Cu Cu Co Cu Cu Cu Co, ×8, 13.69, +60.3
Co Cu Cu Cu Co Cu Cu Cu Cu Co Co Cu Cu Cu Cu Cu, ×8, 13.68, +47.0
Cu Co Cu Cu Co Cu Cu Cu Cu Cu Co Cu Co Cu Cu Cu, ×8, 13.66, +56.9
Cu Co Cu Cu Cu Cu Co Cu Co Cu Co Cu Cu Cu Cu Cu, ×8, 13.75, +59.9
Cu Cu Cu Cu Co Cu Cu Cu Cu Co Co Cu Co Cu Cu Cu, ×8, 13.65, +61.8
Cu Co Cu Cu Co Cu Cu Cu Cu Co Co Cu Cu Cu Cu Cu, ×8, 13.59, +49.4
Cu Co Cu Cu Co Cu Cu Cu Co Co Cu Cu Cu Cu Cu Cu, ×8, 13.62, +16.9
Cu Cu Cu Cu Co Cu Cu Cu Co Co Cu Cu Co Cu Cu Cu, P-1, ×4, 13.62, +30.1
Cu Cu Co Cu Cu Co Cu Co Cu Cu Cu Cu Cu Co Cu Cu, P-1, ×4, 13.81, +61.7
Cu Cu Cu Cu Cu Co Cu Cu Cu Cu Cu Co Co Co Cu Cu, ×8, 13.79, +62.4
Co Cu Co Cu Cu Cu Cu Cu Cu Cu Cu Cu Cu Co Cu Co, ×8, 13.78, +67.4
Co Cu Cu Cu Co Cu Cu Cu Cu Cu Cu Cu Cu Co Cu Co, ×8, 13.76, +52.6
Co Co Cu Cu Cu Cu Cu Cu Co Co Cu Cu Cu Cu Cu Cu, C2/c, ×1, 13.62, 0.0
Cu Co Cu Cu Cu Cu Cu Cu Cu Cu Cu Cu Co Co Cu Co, ×8, 13.77, +51.5
Co Co Cu Cu Cu Cu Cu Co Cu Cu Cu Cu Cu Cu Cu Co, ×8, 13.57, +53.6
Cu Co Cu Cu Cu Cu Cu Cu Cu Co Co Cu Co Cu Cu Cu, ×8, 13.60, +50.0
Cu Cu Cu Cu Cu Co Cu Co Cu Cu Cu Cu Co Co Cu Cu, ×8, 13.84, +59.8
Cu Cu Cu Cu Co Cu Co Cu Cu Co Cu Cu Co Cu Cu Cu, ×8, 13.73, +54.3
Cu Co Cu Cu Co Cu Co Cu Cu Co Cu Cu Cu Cu Cu Cu, ×8, 13.67, +49.1
Cu Cu Cu Cu Cu Cu Cu Co Co Co Cu Cu Cu Cu Co Cu, ×8, 13.77, +59.8
Co Cu Cu Cu Cu Cu Cu Cu Cu Cu Cu Cu Co Co Cu Co, ×8, 13.70, +54.3
Cu Cu Cu Cu Cu Co Cu Cu Co Co Co Cu Cu Cu Cu Cu, ×8, 13.70, +42.2
Co Co Cu Cu Cu Cu Cu Cu Cu Cu Cu Cu Cu Co Cu Co, ×8, 13.73, +38.8
Cu Cu Cu Cu Cu Cu Co Cu Co Co Cu Cu Cu Cu Co Cu, ×8, 13.71, +63.4
Cu Cu Cu Cu Co Cu Cu Cu Cu Co Cu Cu Co Cu Co Cu, ×8, 13.78, +53.1
Cu Co Cu Cu Co Cu Cu Cu Cu Co Cu Cu Cu Cu Co Cu, ×8, 13.59, +49.6
Cu Cu Cu Cu Co Cu Cu Cu Co Cu Co Cu Cu Co Cu Cu, ×8, 13.67, +62.6
Cu Co Co Cu Cu Cu Cu Cu Co Cu Cu Cu Cu Cu Cu Co, P-1, ×4, 13.67, +66.7
Cu Cu Cu Cu Co Cu Cu Co Cu Co Cu Cu Co Cu Cu Cu, ×8, 13.65, +56.7
Cu Cu Cu Cu Cu Cu Co Co Co Co Cu Cu Cu Cu Cu Cu, ×8, 13.70, +62.4
Co Cu Cu Cu Cu Cu Co Cu Co Cu Cu Cu Cu Co Cu Cu, ×8, 13.62, +48.1
Co Cu Cu Co Cu Cu Cu Cu Co Cu Cu Co Cu Cu Cu Cu, ×4, 13.64, +64.9
Cu Co Cu Cu Co Cu Cu Cu Cu Co Cu Co Cu Cu Cu Cu, ×8, 13.70, +47.0
Cu Cu Cu Cu Cu Cu Cu Co Co Co Co Cu Cu Cu Cu Cu, ×8, 13.66, +63.2
Cu Co Cu Cu Cu Co Cu Cu Cu Cu Cu Cu Co Cu Cu Co, ×8, 13.74, +52.9
Cu Co Cu Cu Cu Cu Cu Co Co Cu Co Cu Cu Cu Cu Cu, P-1, ×4, 13.75, +60.2
Co Co Cu Cu Cu Cu Cu Cu Cu Cu Co Cu Cu Cu Cu Co, P-1, ×4, 13.69, +52.3
Cu Cu Cu Co Cu Co Cu Cu Cu Cu Cu Cu Co Co Cu Cu, ×8, 13.80, +60.1
Co Cu Cu Cu Cu Co Cu Cu Cu Cu Cu Cu Co Cu Cu Co, ×8, 13.73, +56.5
Cu Cu Cu Cu Cu Cu Cu Cu Co Co Co Cu Cu Co Cu Cu, ×8, 13.59, +49.8
Cu Co Cu Co Cu Cu Cu Cu Cu Cu Cu Cu Co Co Cu Cu, ×8, 13.77, +54.4
Co Cu Cu Cu Cu Cu Cu Cu Co Cu Cu Cu Co Co Cu Cu, C2, ×4, 13.60, +31.3
Co Cu Cu Co Cu Cu Cu Cu Cu Co Cu Cu Cu Co Cu Cu, ×8, 13.65, +43.1
Co Cu Cu Cu Cu Co Cu Cu Cu Cu Cu Cu Co Co Cu Cu, ×8, 13.71, +39.8
Co Co Cu Cu Cu Co Cu Cu Cu Cu Cu Cu Cu Co Cu Cu, P-1, ×4, 13.63, +30.1
Co Co Cu Co Cu Cu Cu Cu Cu Cu Cu Cu Cu Cu Co Cu, ×8, 13.67, +64.4
Co Cu Cu Cu Cu Co Cu Cu Cu Cu Co Cu Cu Cu Cu Co, ×8, 13.73, +66.9
Cu Cu Cu Co Cu Co Cu Cu Cu Cu Cu Cu Co Cu Cu Co, C2, ×4, 13.86, +64.9
Cu Cu Cu Cu Co Cu Cu Cu Co Co Cu Co Cu Cu Cu Cu, ×8, 13.74, +45.6
Cu Co Cu Cu Cu Cu Cu Cu Cu Co Co Cu Cu Cu Co Cu, C2, ×4, 13.59, +66.5
Co Cu Cu Cu Cu Co Cu Cu Cu Cu Cu Cu Co Cu Co Cu, ×8, 13.64, +57.6
Cu Co Cu Cu Cu Cu Cu Cu Co Co Cu Cu Cu Cu Co Cu, ×8, 13.63, +27.1
Co Cu Cu Co Cu Cu Cu Cu Cu Cu Cu Cu Co Co Cu Cu, ×8, 13.74, +53.7
Co Co Cu Co Cu Cu Cu Cu Cu Cu Cu Cu Cu Co Cu Cu, ×8, 13.73, +45.5
Cu Cu Cu Cu Co Cu Cu Cu Cu Co Co Co Cu Cu Cu Cu, ×8, 13.79, +64.3
Cu Co Cu Cu Cu Cu Cu Co Co Co Cu Cu Cu Cu Cu Cu, ×8, 13.68, +31.2
Cu Co Cu Cu Cu Co Cu Cu Cu Cu Cu Cu Co Co Cu Cu, ×8, 13.76, +35.7
Co Cu Co Cu Cu Cu Cu Cu Co Cu Cu Co Cu Cu Cu Cu, ×8, 13.70, +65.3
Cu Co Cu Cu Cu Cu Cu Co Cu Co Co Cu Cu Cu Cu Cu, ×8, 13.67, +63.9
Cu Co Cu Cu Cu Co Cu Cu Cu Cu Cu Co Co Cu Cu Cu, ×8, 13.68, +54.9
Cu Co Cu Co Cu Cu Cu Cu Cu Co Cu Co Cu Cu Cu Cu, ×4, 13.73, +62.5
Co Cu Cu Cu Cu Cu Co Cu Cu Cu Cu Cu Co Co Cu Cu, ×8, 13.70, +60.1
Cu Co Cu Cu Co Cu Cu Co Co Cu Cu Cu Cu Cu Cu Cu, ×8, 13.71, +48.4
Cu Cu Cu Cu Co Cu Cu Cu Cu Co Co Cu Cu Co Cu Cu, ×8, 13.70, +53.8
Cu Cu Cu Cu Co Cu Cu Cu Co Co Cu Cu Cu Co Cu Cu, ×8, 13.59, +31.8
Cu Co Cu Cu Cu Cu Cu Cu Cu Cu Cu Co Cu Co Cu Co, ×8, 13.77, +67.9
Cu Cu Cu Cu Cu Cu Cu Cu Cu Cu Cu Co Co Co Cu Co, C2, ×4, 13.73, +60.2
Co Cu Co Cu Cu Co Cu Cu Cu Cu Cu Cu Cu Co Cu Cu, ×8, 13.77, +51.4
Cu Cu Cu Cu Co Cu Cu Cu Co Co Cu Cu Cu Cu Co Cu, ×8, 13.66, +47.6
Co Cu Co Cu Cu Cu Cu Co Co Cu Cu Cu Cu Cu Cu Cu, ×8, 13.66, +64.7
Co Cu Cu Cu Cu Co Cu Cu Cu Cu Cu Co Co Cu Cu Cu, ×8, 13.66, +64.9
Co Co Cu Cu Cu Co Cu Cu Cu Cu Cu Co Cu Cu Cu Cu, ×8, 13.59, +50.5
Cu Cu Co Cu Cu Co Cu Cu Cu Cu Cu Cu Co Co Cu Cu, ×8, 13.85, +50.2
Cu Cu Cu Cu Co Cu Cu Co Co Co Cu Cu Cu Cu Cu Cu, ×8, 13.70, +43.7
Co Cu Co Cu Cu Cu Cu Cu Co Cu Cu Cu Cu Cu Co Cu, C2, ×4, 13.75, +67.7
Cu Cu Cu Cu Co Co Cu Cu Cu Cu Cu Cu Co Co Cu Cu, C2/c, ×1, 13.86, +37.3

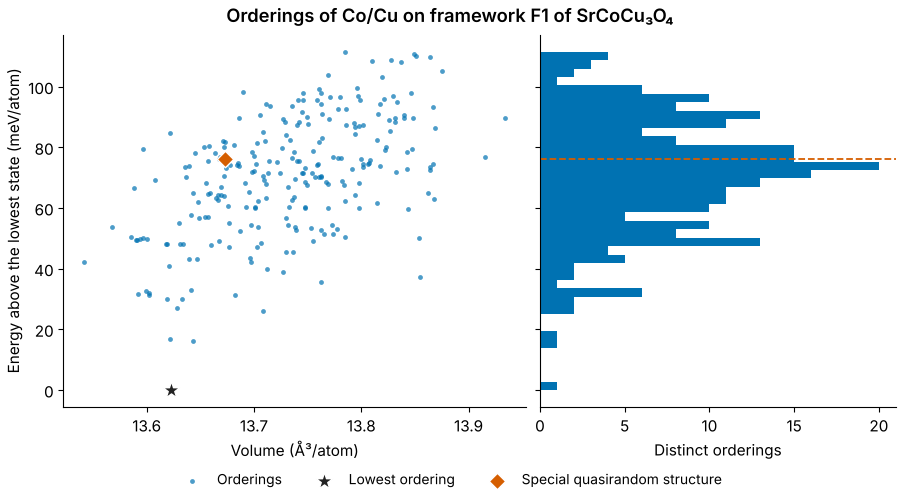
The 246 distinct orderings of Co/Cu in the 36-atom cell of framework F1 lie from 0.0 to +111.5 meV/atom once relaxed. The special quasirandom structure lies at +76.2. The mean over all arrangements is +70.7.
